# The search for the structures of DyZnBi2Cl11

The nominal charges in DyZnBi2Cl11 are Dy +3, Zn +2, Bi +3 and Cl -1. A search relaxed 37596 starts, in cells of up to 60 atoms, and found 3975 distinct states, numbered from the lowest. These energies come from a learned interatomic potential, not from DFT, and are for static structures at zero pressure. They are in meV per atom above the lowest state. A structure is given by its space group, its conventional cell in Å and degrees, and one atom of each site, with its Wyckoff position and fractional coordinates. Wave vectors and meshes refer to the primitive cell that was calculated, which isn't always the one printed. An atom's neighbours are those within 1.2 times the distance of its nearest, with each distance scaled by the two atoms' covalent radii, and any within the sum of those radii.

## The course of the search

Of the states, 269 lie within 5 meV/atom of the lowest, 1159 within 10, 2519 within 25, 3621 within 50 and 3971 within 100. After the first search, 3 more lineages each began from starts of their own, and then all were merged. Before the merger the first search ended at +1.0 meV/atom, and the others at +4.7, 0.0 and +0.3. No start reached the lowest state directly: it came from changing or reordering another. Within 50 meV/atom of it, starts reached 3621 states, 2483 of them only once and 368 twice. By the Chao1 estimate about 8351 more in that range were missed.

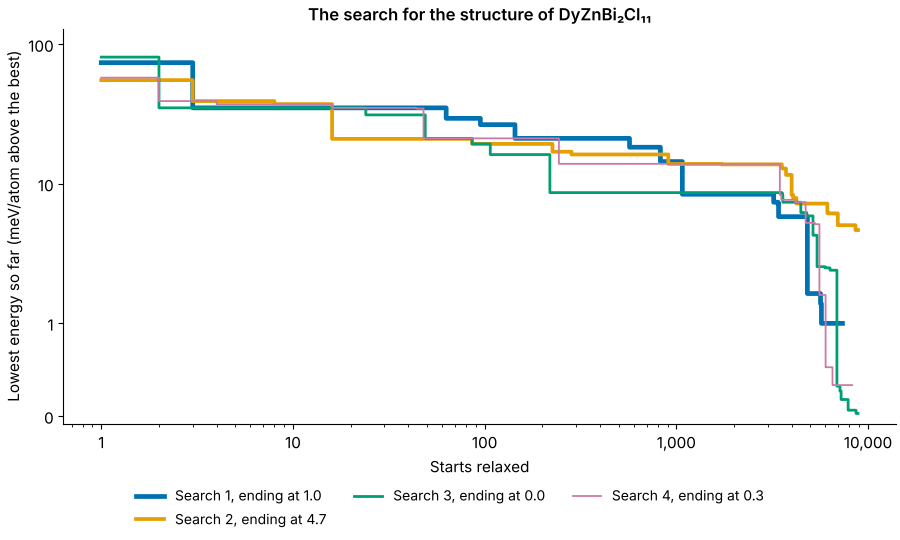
The lowest energy against the number of starts in 4 independent searches, which ended at 1.0, 4.7, 0.0 and 0.3 meV/atom above the lowest state. They were then merged, and 3,960 more starts, not shown, found nothing lower. The energy axis is linear up to 1 meV/atom and logarithmic above.

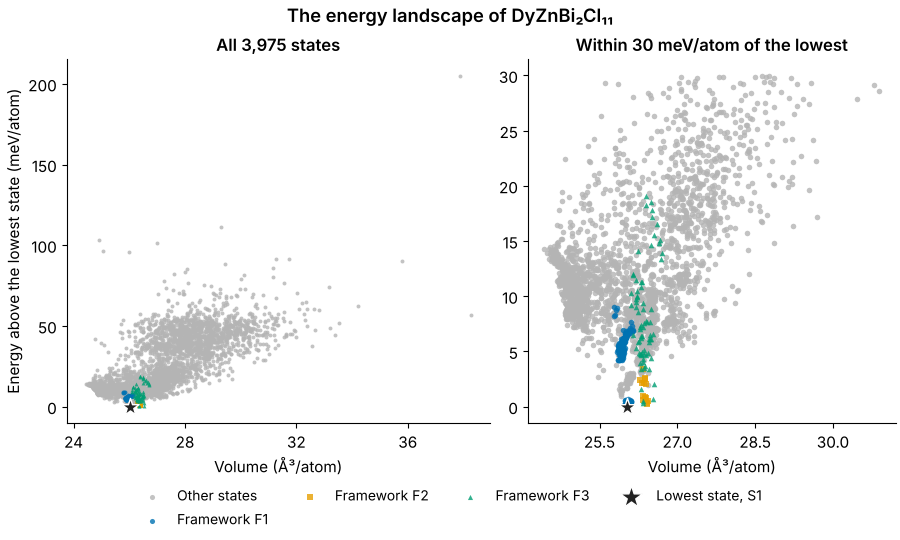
The energy and volume of the 3,975 states that the search relaxed fully, of which 2,632 lie within 30 meV/atom of the lowest. The lowest, S1, has space group P1 and 26.03 Å³/atom. Only the lower starts were followed to the end, so high states are under-counted. A framework's colour marks any state that loosely matches its geometry, in a cell of any size.

## The low-lying structures

S1, with 60 atoms in the cell that was calculated:
P1; a 3.881, b 20.578, c 20.633, α 108.6, β 90.1, γ 90.0
Dy 0.606 0.893 0.290
Dy 0.606 0.386 0.789
Dy 0.106 0.257 0.907
Dy 0.606 0.145 0.043
Zn 0.086 0.862 0.810
Zn 0.065 0.972 0.693
Zn 0.100 0.633 0.037
Zn 0.093 0.746 0.921
Bi 0.018 0.110 0.568
Bi 0.677 0.236 0.422
Bi 0.028 0.007 0.155
Bi 0.033 0.753 0.400
Bi 0.692 0.639 0.537
Bi 0.021 0.502 0.654
Bi 0.058 0.384 0.302
Bi 0.674 0.506 0.154
Cl 0.101 0.792 0.276
Cl 0.102 0.357 0.415
Cl 0.627 0.122 0.449
Cl 0.593 0.422 0.575
Cl 0.098 0.884 0.189
Cl 0.601 0.114 0.166
Cl 0.110 0.968 0.366
Cl 0.588 0.199 0.635
Cl 0.123 0.171 0.332
Cl 0.602 0.017 0.261
Cl 0.120 0.264 0.521
Cl 0.108 0.533 0.528
Cl 0.078 0.081 0.685
Cl 0.585 0.810 0.759
Cl 0.596 0.676 0.319
Cl 0.106 0.627 0.431
Cl 0.604 0.859 0.411
Cl 0.123 0.719 0.616
Cl 0.074 0.973 0.805
Cl 0.586 0.012 0.535
Cl 0.614 0.765 0.506
Cl 0.565 0.916 0.646
Cl 0.106 0.286 0.783
Cl 0.091 0.858 0.920
Cl 0.600 0.581 0.985
Cl 0.593 0.929 0.076
Cl 0.099 0.374 0.689
Cl 0.614 0.609 0.667
Cl 0.108 0.461 0.864
Cl 0.102 0.625 0.143
Cl 0.592 0.695 0.868
Cl 0.602 0.510 0.759
Cl 0.098 0.744 0.031
Cl 0.097 0.043 0.030
Cl 0.121 0.531 0.254
Cl 0.605 0.285 0.273
Cl 0.605 0.180 0.833
Cl 0.106 0.135 0.942
Cl 0.607 0.356 0.914
Cl 0.108 0.221 0.117
Cl 0.603 0.473 0.367
Cl 0.120 0.445 0.062
Cl 0.607 0.268 0.008
Cl 0.627 0.391 0.178
Dy has 8 Cl at 2.64–2.84 Å; Zn has 4 Cl at 2.26–2.31 Å; Bi has 5 or 6 Cl at 2.53–3.04 Å (uncounted ones from 3.07).
Volume 26.03 Å³/atom. Energy 0.0 meV/atom.
By those neighbours, the Dy polyhedra share edges and faces with one another and form chains; the Zn polyhedra share corners with one another and form chains; the Bi polyhedra share corners and edges with one another and form chains. All the bonds between cations and anions together form chains and sheets.

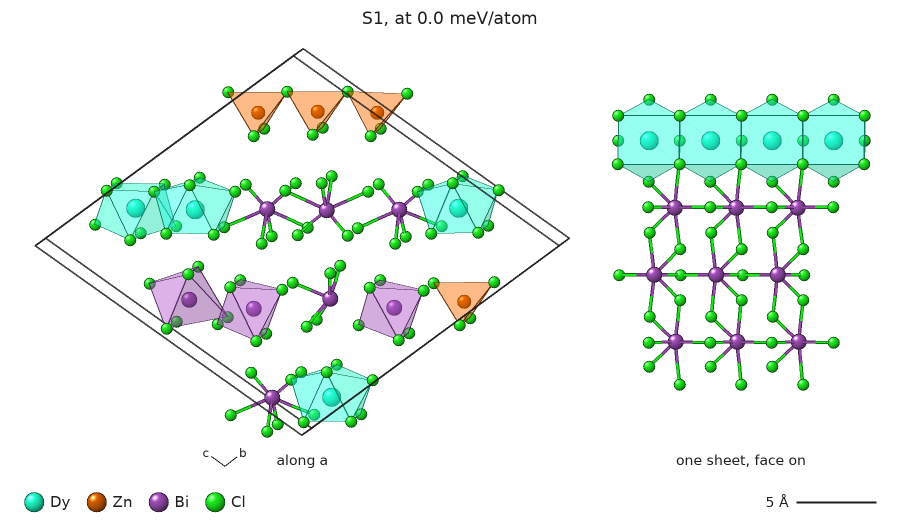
S1, at 0.0 meV/atom, seen along a (left) and as one sheet, face on (right), with its conventional cell outlined. Polyhedra are drawn round Dy, Zn and Bi where four to nine neighbours enclose it.

S2, with 60 atoms in the cell that was calculated:
P1; a 3.879, b 20.442, c 20.755, α 71.4, β 89.9, γ 89.8
Dy 0.375 0.893 0.713
Dy 0.870 0.756 0.602
Dy 0.375 0.390 0.215
Dy 0.871 0.261 0.096
Zn 0.861 0.863 0.192
Zn 0.842 0.973 0.308
Zn 0.876 0.634 0.965
Zn 0.870 0.747 0.081
Bi 0.790 0.111 0.434
Bi 0.437 0.237 0.581
Bi 0.954 0.007 0.848
Bi 0.289 0.642 0.466
Bi 0.955 0.505 0.351
Bi 0.827 0.387 0.700
Bi 0.316 0.508 0.847
Bi 0.292 0.148 0.960
Cl 0.873 0.791 0.722
Cl 0.866 0.359 0.588
Cl 0.391 0.123 0.552
Cl 0.386 0.424 0.429
Cl 0.883 0.881 0.812
Cl 0.369 0.115 0.835
Cl 0.872 0.968 0.637
Cl 0.356 0.201 0.368
Cl 0.886 0.171 0.669
Cl 0.379 0.017 0.742
Cl 0.881 0.266 0.482
Cl 0.871 0.536 0.476
Cl 0.850 0.082 0.318
Cl 0.362 0.810 0.243
Cl 0.372 0.681 0.677
Cl 0.866 0.632 0.571
Cl 0.371 0.857 0.592
Cl 0.854 0.723 0.389
Cl 0.850 0.974 0.197
Cl 0.359 0.012 0.467
Cl 0.361 0.768 0.502
Cl 0.344 0.917 0.356
Cl 0.874 0.290 0.220
Cl 0.865 0.859 0.083
Cl 0.376 0.582 0.016
Cl 0.387 0.926 0.926
Cl 0.883 0.377 0.315
Cl 0.363 0.613 0.339
Cl 0.872 0.466 0.141
Cl 0.877 0.628 0.858
Cl 0.370 0.695 0.134
Cl 0.378 0.515 0.246
Cl 0.870 0.745 0.972
Cl 0.878 0.039 0.973
Cl 0.863 0.533 0.749
Cl 0.371 0.286 0.729
Cl 0.373 0.184 0.170
Cl 0.866 0.137 0.064
Cl 0.373 0.361 0.090
Cl 0.858 0.228 0.882
Cl 0.364 0.476 0.635
Cl 0.865 0.447 0.939
Cl 0.363 0.274 0.996
Cl 0.361 0.392 0.823
Dy has 8 Cl at 2.64–2.83 Å; Zn has 4 Cl at 2.25–2.31 Å; Bi has 5 or 6 Cl at 2.54–3.06 Å (uncounted ones from 3.07).
Volume 26.00 Å³/atom. Energy 0.0 meV/atom.
By those neighbours, the Dy polyhedra share edges and faces with one another and form chains; the Zn polyhedra share corners with one another and form chains; the Bi polyhedra share corners and edges with one another and form chains. All the bonds between cations and anions together form chains and sheets.

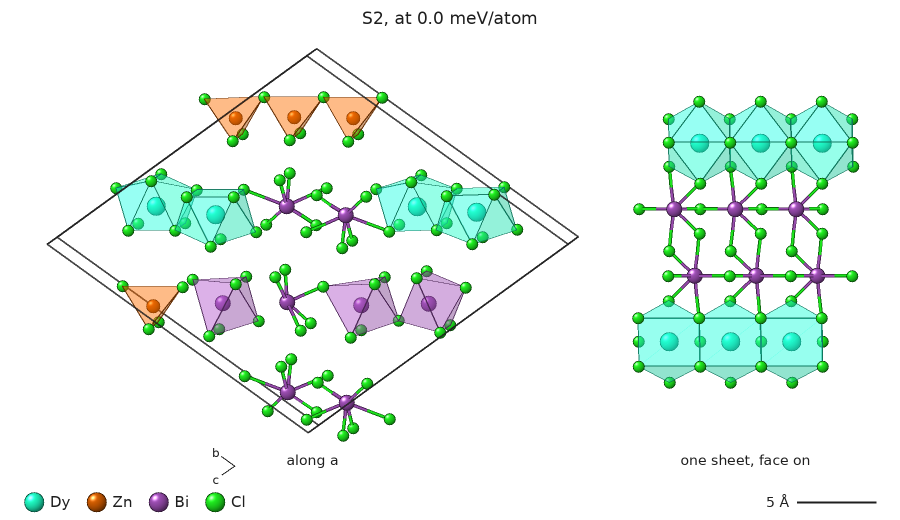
S2, at 0.0 meV/atom, seen along a (left) and as one sheet, face on (right), with its conventional cell outlined. Polyhedra are drawn round Dy, Zn and Bi where four to nine neighbours enclose it.

S3, with 60 atoms in the cell that was calculated:
P1; a 3.882, b 20.345, c 20.878, α 71.4, β 89.9, γ 89.9
Dy 0.372 0.893 0.710
Dy 0.870 0.756 0.600
Dy 0.370 0.643 0.467
Dy 0.869 0.509 0.353
Zn 0.854 0.863 0.192
Zn 0.836 0.973 0.309
Zn 0.879 0.637 0.962
Zn 0.867 0.749 0.079
Bi 0.783 0.112 0.434
Bi 0.438 0.239 0.579
Bi 0.955 0.008 0.846
Bi 0.286 0.395 0.215
Bi 0.827 0.388 0.699
Bi 0.312 0.509 0.845
Bi 0.952 0.263 0.095
Bi 0.285 0.149 0.958
Cl 0.870 0.791 0.719
Cl 0.866 0.361 0.587
Cl 0.390 0.124 0.551
Cl 0.370 0.433 0.428
Cl 0.879 0.881 0.809
Cl 0.368 0.116 0.832
Cl 0.871 0.968 0.635
Cl 0.353 0.203 0.367
Cl 0.885 0.173 0.667
Cl 0.377 0.017 0.740
Cl 0.882 0.268 0.481
Cl 0.870 0.542 0.475
Cl 0.845 0.083 0.317
Cl 0.354 0.809 0.242
Cl 0.370 0.681 0.674
Cl 0.870 0.633 0.566
Cl 0.370 0.858 0.590
Cl 0.869 0.720 0.394
Cl 0.844 0.974 0.198
Cl 0.354 0.013 0.466
Cl 0.370 0.766 0.501
Cl 0.337 0.917 0.356
Cl 0.867 0.290 0.224
Cl 0.861 0.861 0.083
Cl 0.378 0.583 0.013
Cl 0.384 0.926 0.922
Cl 0.864 0.384 0.321
Cl 0.370 0.611 0.345
Cl 0.854 0.478 0.141
Cl 0.880 0.630 0.857
Cl 0.367 0.696 0.130
Cl 0.361 0.522 0.254
Cl 0.872 0.747 0.970
Cl 0.875 0.040 0.969
Cl 0.861 0.535 0.748
Cl 0.368 0.288 0.727
Cl 0.378 0.181 0.173
Cl 0.869 0.136 0.063
Cl 0.364 0.370 0.089
Cl 0.854 0.229 0.880
Cl 0.363 0.478 0.635
Cl 0.861 0.448 0.937
Cl 0.365 0.277 0.990
Cl 0.357 0.393 0.822
Dy has 8 Cl at 2.65–2.84 Å; Zn has 4 Cl at 2.25–2.32 Å; Bi has 5 or 6 Cl at 2.53–3.05 Å (uncounted ones from 3.08).
Volume 26.05 Å³/atom. Energy +0.1 meV/atom.
By those neighbours, the Dy polyhedra share edges and faces with one another and form chains; the Zn polyhedra share corners with one another and form chains; the Bi polyhedra share corners and edges with one another and form chains. All the bonds between cations and anions together form chains and sheets.

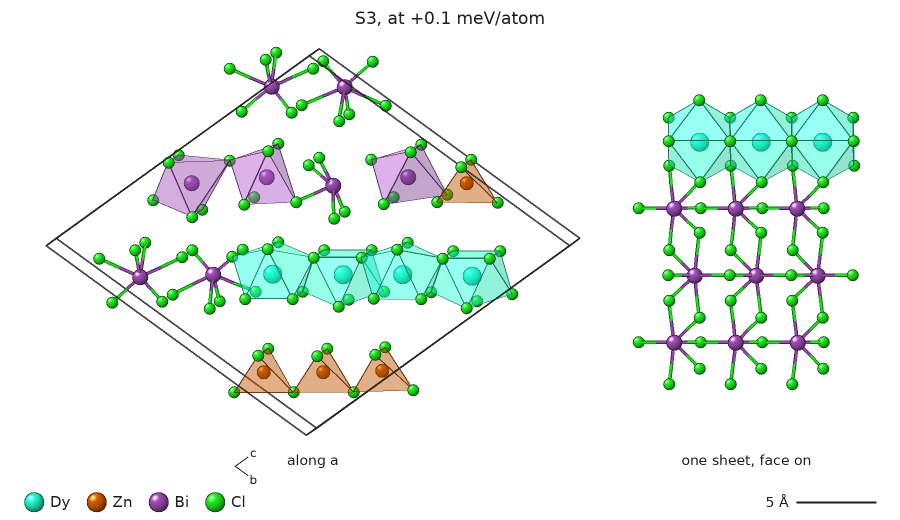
S3, at +0.1 meV/atom, seen along a (left) and as one sheet, face on (right), with its conventional cell outlined. Polyhedra are drawn round Dy, Zn and Bi where four to nine neighbours enclose it.

S4, with 60 atoms in the cell that was calculated:
P1; a 3.880, b 20.389, c 20.830, α 71.4, β 89.8, γ 89.9
Dy 0.377 0.893 0.711
Dy 0.876 0.756 0.600
Dy 0.374 0.642 0.467
Dy 0.872 0.260 0.095
Zn 0.856 0.863 0.193
Zn 0.839 0.973 0.309
Zn 0.874 0.637 0.964
Zn 0.863 0.749 0.081
Bi 0.791 0.112 0.433
Bi 0.441 0.237 0.581
Bi 0.956 0.007 0.846
Bi 0.787 0.506 0.351
Bi 0.453 0.391 0.214
Bi 0.837 0.388 0.700
Bi 0.319 0.509 0.847
Bi 0.292 0.147 0.958
Cl 0.874 0.791 0.720
Cl 0.873 0.361 0.589
Cl 0.396 0.124 0.552
Cl 0.359 0.427 0.431
Cl 0.883 0.881 0.810
Cl 0.372 0.115 0.833
Cl 0.876 0.968 0.635
Cl 0.358 0.203 0.368
Cl 0.890 0.172 0.669
Cl 0.381 0.017 0.741
Cl 0.889 0.268 0.483
Cl 0.867 0.542 0.476
Cl 0.849 0.083 0.317
Cl 0.356 0.810 0.243
Cl 0.375 0.681 0.675
Cl 0.876 0.633 0.567
Cl 0.376 0.858 0.590
Cl 0.876 0.720 0.393
Cl 0.848 0.975 0.198
Cl 0.357 0.013 0.466
Cl 0.376 0.766 0.501
Cl 0.339 0.918 0.357
Cl 0.879 0.285 0.221
Cl 0.860 0.861 0.084
Cl 0.373 0.584 0.016
Cl 0.386 0.926 0.923
Cl 0.869 0.378 0.320
Cl 0.371 0.614 0.342
Cl 0.887 0.471 0.138
Cl 0.878 0.630 0.858
Cl 0.362 0.696 0.133
Cl 0.374 0.519 0.247
Cl 0.867 0.747 0.971
Cl 0.877 0.039 0.971
Cl 0.867 0.535 0.749
Cl 0.374 0.288 0.729
Cl 0.371 0.182 0.168
Cl 0.864 0.136 0.063
Cl 0.382 0.360 0.088
Cl 0.859 0.228 0.881
Cl 0.370 0.478 0.637
Cl 0.866 0.448 0.939
Cl 0.363 0.273 0.995
Cl 0.362 0.393 0.824
Dy has 8 Cl at 2.65–2.84 Å; Zn has 4 Cl at 2.25–2.32 Å; Bi has 5 or 6 Cl at 2.53–3.08 Å (uncounted ones from 3.07).
Volume 26.03 Å³/atom. Energy +0.1 meV/atom.
By those neighbours, the Dy polyhedra share edges and faces with one another and form chains; the Zn polyhedra share corners with one another and form chains; the Bi polyhedra share corners and edges with one another and form chains. All the bonds between cations and anions together form chains and sheets.

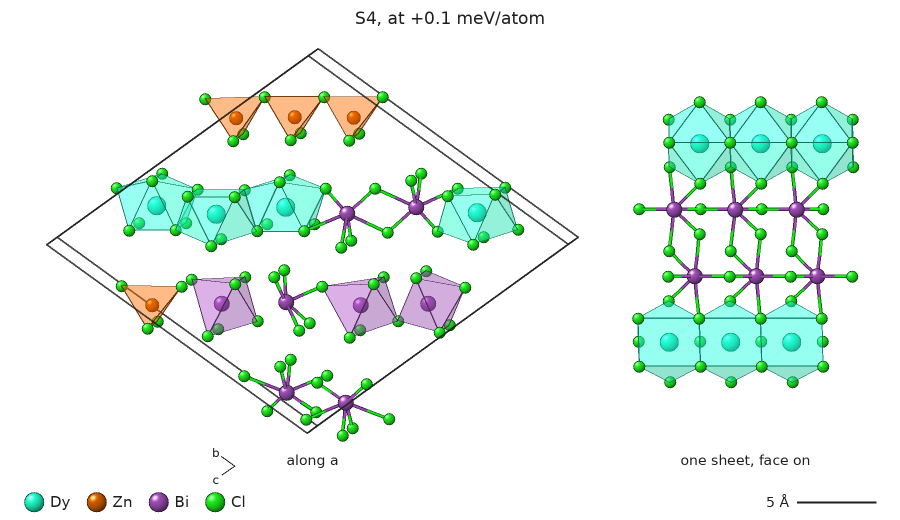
S4, at +0.1 meV/atom, seen along a (left) and as one sheet, face on (right), with its conventional cell outlined. Polyhedra are drawn round Dy, Zn and Bi where four to nine neighbours enclose it.

S5, with 60 atoms in the cell that was calculated:
P1; a 3.880, b 20.421, c 20.791, α 71.4, β 90.0, γ 89.8
Dy 0.375 0.893 0.712
Dy 0.868 0.756 0.601
Dy 0.870 0.257 0.094
Dy 0.373 0.146 0.958
Zn 0.864 0.863 0.193
Zn 0.843 0.973 0.309
Zn 0.880 0.636 0.964
Zn 0.876 0.748 0.081
Bi 0.788 0.112 0.434
Bi 0.434 0.237 0.581
Bi 0.953 0.007 0.846
Bi 0.282 0.641 0.466
Bi 0.953 0.504 0.350
Bi 0.289 0.388 0.213
Bi 0.820 0.386 0.700
Bi 0.312 0.508 0.846
Cl 0.872 0.792 0.722
Cl 0.861 0.359 0.588
Cl 0.389 0.123 0.552
Cl 0.381 0.424 0.429
Cl 0.884 0.882 0.812
Cl 0.378 0.114 0.836
Cl 0.873 0.968 0.636
Cl 0.355 0.202 0.368
Cl 0.884 0.171 0.669
Cl 0.380 0.017 0.742
Cl 0.878 0.266 0.482
Cl 0.866 0.535 0.476
Cl 0.850 0.083 0.317
Cl 0.365 0.810 0.243
Cl 0.370 0.682 0.677
Cl 0.863 0.632 0.571
Cl 0.371 0.858 0.592
Cl 0.850 0.723 0.389
Cl 0.852 0.974 0.198
Cl 0.359 0.013 0.466
Cl 0.359 0.768 0.502
Cl 0.345 0.917 0.356
Cl 0.866 0.282 0.219
Cl 0.870 0.860 0.083
Cl 0.381 0.584 0.016
Cl 0.387 0.927 0.925
Cl 0.873 0.375 0.319
Cl 0.358 0.612 0.339
Cl 0.856 0.468 0.136
Cl 0.878 0.629 0.858
Cl 0.377 0.696 0.133
Cl 0.365 0.516 0.245
Cl 0.877 0.747 0.972
Cl 0.882 0.043 0.970
Cl 0.859 0.534 0.749
Cl 0.365 0.286 0.729
Cl 0.373 0.179 0.166
Cl 0.873 0.135 0.058
Cl 0.364 0.357 0.086
Cl 0.871 0.222 0.884
Cl 0.359 0.476 0.636
Cl 0.862 0.447 0.939
Cl 0.371 0.268 0.993
Cl 0.356 0.392 0.823
Dy has 8 Cl at 2.65–2.83 Å; Zn has 4 Cl at 2.25–2.32 Å; Bi has 5 or 6 Cl at 2.53–3.06 Å (uncounted ones from 3.07).
Volume 26.02 Å³/atom. Energy +0.1 meV/atom.
By those neighbours, the Dy polyhedra share edges and faces with one another and form chains; the Zn polyhedra share corners with one another and form chains; the Bi polyhedra share corners and edges with one another and form chains. All the bonds between cations and anions together form chains and sheets.

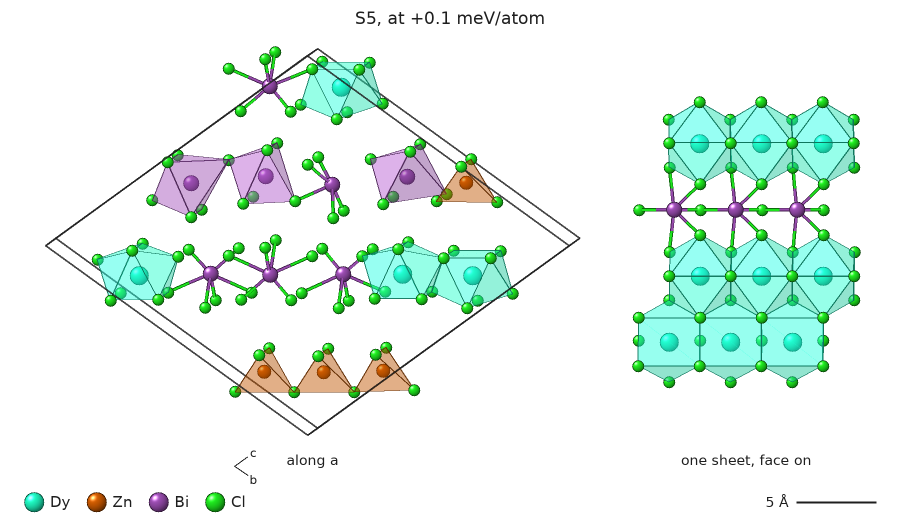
S5, at +0.1 meV/atom, seen along a (left) and as one sheet, face on (right), with its conventional cell outlined. Polyhedra are drawn round Dy, Zn and Bi where four to nine neighbours enclose it.

S6, with 60 atoms in the cell that was calculated:
P1; a 3.880, b 20.381, c 20.811, α 71.4, β 89.9, γ 89.9
Dy 0.366 0.894 0.712
Dy 0.867 0.756 0.601
Dy 0.867 0.507 0.352
Dy 0.366 0.395 0.216
Zn 0.849 0.863 0.191
Zn 0.831 0.973 0.308
Zn 0.873 0.635 0.963
Zn 0.863 0.748 0.079
Bi 0.779 0.112 0.435
Bi 0.436 0.239 0.579
Bi 0.949 0.009 0.847
Bi 0.444 0.643 0.466
Bi 0.821 0.388 0.699
Bi 0.312 0.509 0.845
Bi 0.950 0.264 0.095
Bi 0.284 0.150 0.959
Cl 0.864 0.792 0.721
Cl 0.864 0.360 0.587
Cl 0.386 0.124 0.551
Cl 0.366 0.430 0.426
Cl 0.873 0.882 0.811
Cl 0.365 0.116 0.833
Cl 0.865 0.969 0.636
Cl 0.350 0.202 0.367
Cl 0.882 0.172 0.667
Cl 0.372 0.018 0.741
Cl 0.879 0.267 0.480
Cl 0.873 0.536 0.474
Cl 0.842 0.083 0.317
Cl 0.349 0.810 0.242
Cl 0.366 0.682 0.676
Cl 0.873 0.632 0.571
Cl 0.365 0.858 0.591
Cl 0.879 0.723 0.388
Cl 0.840 0.974 0.197
Cl 0.350 0.013 0.466
Cl 0.375 0.768 0.501
Cl 0.332 0.917 0.355
Cl 0.872 0.295 0.223
Cl 0.857 0.860 0.082
Cl 0.373 0.582 0.014
Cl 0.379 0.927 0.924
Cl 0.865 0.384 0.316
Cl 0.376 0.609 0.341
Cl 0.865 0.473 0.144
Cl 0.876 0.628 0.857
Cl 0.363 0.695 0.132
Cl 0.365 0.518 0.252
Cl 0.868 0.745 0.970
Cl 0.871 0.041 0.971
Cl 0.861 0.534 0.747
Cl 0.366 0.287 0.727
Cl 0.377 0.184 0.174
Cl 0.868 0.137 0.064
Cl 0.372 0.371 0.090
Cl 0.853 0.230 0.880
Cl 0.362 0.477 0.634
Cl 0.861 0.447 0.937
Cl 0.365 0.278 0.990
Cl 0.357 0.392 0.821
Dy has 8 Cl at 2.64–2.84 Å; Zn has 4 Cl at 2.25–2.31 Å; Bi has 5 or 6 Cl at 2.53–3.04 Å (uncounted ones from 3.07).
Volume 26.00 Å³/atom. Energy +0.1 meV/atom.
By those neighbours, the Dy polyhedra share edges and faces with one another and form chains; the Zn polyhedra share corners with one another and form chains; the Bi polyhedra share corners and edges with one another and form chains. All the bonds between cations and anions together form chains and sheets.

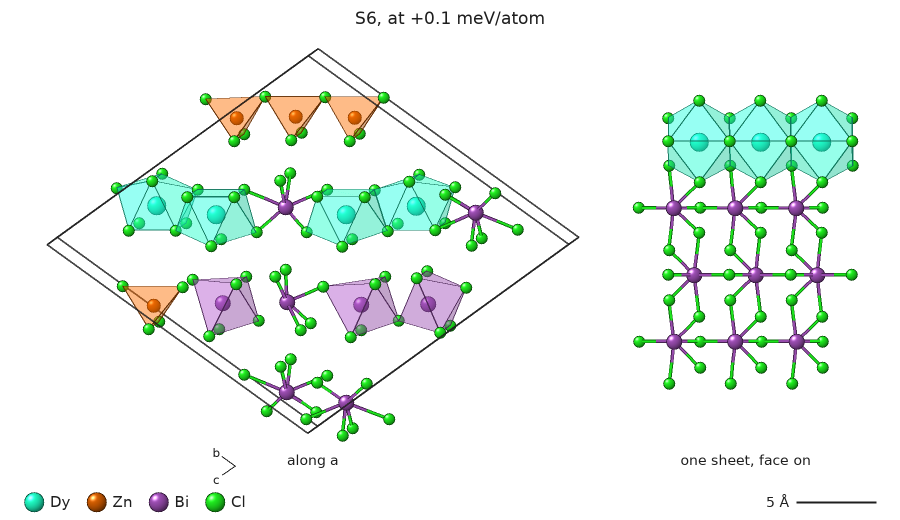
S6, at +0.1 meV/atom, seen along a (left) and as one sheet, face on (right), with its conventional cell outlined. Polyhedra are drawn round Dy, Zn and Bi where four to nine neighbours enclose it.

S7, with 60 atoms in the cell that was calculated:
P1; a 3.879, b 20.540, c 20.699, α 108.5, β 90.1, γ 90.2
Dy 0.150 0.015 0.151
Dy 0.645 0.899 0.282
Dy 0.651 0.396 0.784
Dy 0.155 0.266 0.902
Zn 0.158 0.866 0.808
Zn 0.175 0.974 0.691
Zn 0.162 0.637 0.035
Zn 0.157 0.751 0.920
Bi 0.230 0.113 0.566
Bi 0.584 0.241 0.420
Bi 0.071 0.760 0.392
Bi 0.732 0.648 0.532
Bi 0.064 0.511 0.648
Bi 0.197 0.390 0.299
Bi 0.589 0.510 0.151
Bi 0.731 0.153 0.038
Cl 0.137 0.798 0.269
Cl 0.155 0.363 0.412
Cl 0.628 0.128 0.448
Cl 0.635 0.430 0.570
Cl 0.146 0.892 0.183
Cl 0.659 0.117 0.162
Cl 0.148 0.975 0.358
Cl 0.666 0.203 0.633
Cl 0.132 0.176 0.331
Cl 0.649 0.023 0.251
Cl 0.140 0.271 0.519
Cl 0.148 0.542 0.522
Cl 0.172 0.084 0.683
Cl 0.657 0.813 0.757
Cl 0.632 0.683 0.312
Cl 0.144 0.635 0.425
Cl 0.642 0.866 0.403
Cl 0.166 0.728 0.610
Cl 0.168 0.976 0.803
Cl 0.662 0.015 0.532
Cl 0.653 0.773 0.498
Cl 0.673 0.919 0.643
Cl 0.152 0.296 0.778
Cl 0.157 0.862 0.917
Cl 0.660 0.585 0.983
Cl 0.646 0.940 0.076
Cl 0.141 0.383 0.684
Cl 0.657 0.618 0.661
Cl 0.155 0.471 0.858
Cl 0.162 0.630 0.141
Cl 0.656 0.699 0.867
Cl 0.646 0.520 0.753
Cl 0.161 0.748 0.029
Cl 0.154 0.046 0.027
Cl 0.143 0.536 0.250
Cl 0.647 0.290 0.270
Cl 0.651 0.190 0.828
Cl 0.157 0.142 0.933
Cl 0.654 0.366 0.909
Cl 0.166 0.232 0.116
Cl 0.654 0.479 0.364
Cl 0.140 0.450 0.059
Cl 0.662 0.278 0.002
Cl 0.631 0.395 0.175
Dy has 8 Cl at 2.64–2.84 Å; Zn has 4 Cl at 2.26–2.31 Å; Bi has 5 or 6 Cl at 2.53–3.06 Å (uncounted ones from 3.06).
Volume 26.06 Å³/atom. Energy +0.1 meV/atom.
By those neighbours, the Dy polyhedra share edges and faces with one another and form chains; the Zn polyhedra share corners with one another and form chains; the Bi polyhedra share corners and edges with one another and form chains. All the bonds between cations and anions together form chains and sheets.

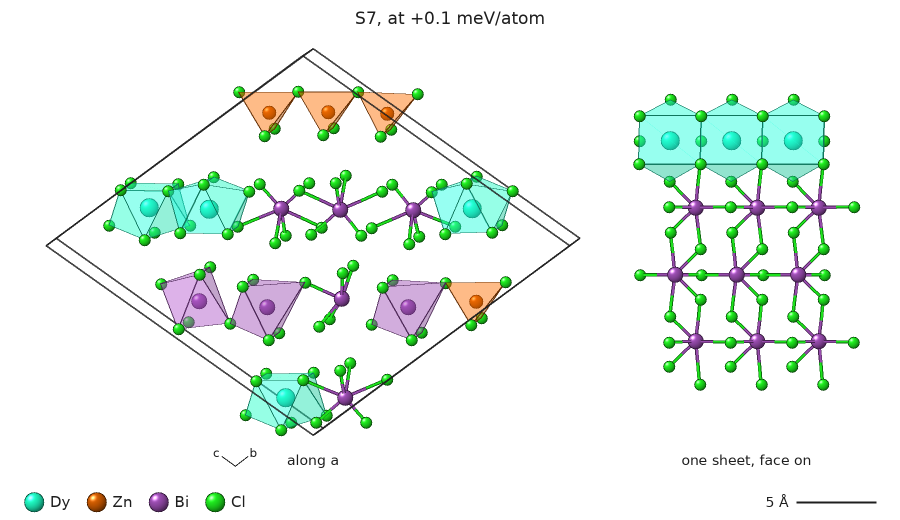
S7, at +0.1 meV/atom, seen along a (left) and as one sheet, face on (right), with its conventional cell outlined. Polyhedra are drawn round Dy, Zn and Bi where four to nine neighbours enclose it.

S8, with 60 atoms in the cell that was calculated:
P1; a 3.883, b 20.282, c 20.948, α 108.5, β 90.1, γ 90.1
Dy 0.147 0.013 0.154
Dy 0.645 0.898 0.286
Dy 0.147 0.761 0.396
Dy 0.648 0.648 0.530
Zn 0.166 0.866 0.806
Zn 0.183 0.975 0.689
Zn 0.155 0.640 0.036
Zn 0.156 0.753 0.920
Bi 0.234 0.116 0.565
Bi 0.581 0.242 0.419
Bi 0.062 0.512 0.646
Bi 0.732 0.398 0.784
Bi 0.197 0.391 0.298
Bi 0.580 0.512 0.152
Bi 0.067 0.264 0.903
Bi 0.734 0.151 0.040
Cl 0.145 0.796 0.276
Cl 0.153 0.364 0.410
Cl 0.628 0.128 0.448
Cl 0.633 0.432 0.567
Cl 0.144 0.888 0.187
Cl 0.656 0.114 0.165
Cl 0.146 0.974 0.361
Cl 0.666 0.206 0.631
Cl 0.131 0.176 0.332
Cl 0.646 0.021 0.253
Cl 0.139 0.272 0.517
Cl 0.141 0.547 0.520
Cl 0.174 0.086 0.681
Cl 0.665 0.812 0.756
Cl 0.645 0.686 0.321
Cl 0.147 0.638 0.430
Cl 0.647 0.863 0.405
Cl 0.152 0.726 0.602
Cl 0.176 0.977 0.799
Cl 0.663 0.016 0.533
Cl 0.649 0.772 0.494
Cl 0.681 0.919 0.642
Cl 0.148 0.291 0.776
Cl 0.161 0.865 0.915
Cl 0.653 0.586 0.985
Cl 0.644 0.935 0.081
Cl 0.142 0.385 0.678
Cl 0.646 0.620 0.653
Cl 0.165 0.480 0.859
Cl 0.156 0.633 0.141
Cl 0.655 0.700 0.869
Cl 0.650 0.527 0.750
Cl 0.155 0.751 0.029
Cl 0.152 0.042 0.032
Cl 0.137 0.538 0.250
Cl 0.646 0.290 0.271
Cl 0.638 0.182 0.826
Cl 0.149 0.136 0.936
Cl 0.655 0.372 0.911
Cl 0.164 0.231 0.119
Cl 0.653 0.481 0.362
Cl 0.136 0.450 0.061
Cl 0.656 0.278 0.008
Cl 0.627 0.395 0.176
Dy has 8 Cl at 2.65–2.84 Å; Zn has 4 Cl at 2.25–2.32 Å; Bi has 6 Cl at 2.53–3.08 Å (uncounted ones from 3.09).
Volume 26.07 Å³/atom. Energy +0.1 meV/atom.
By those neighbours, the Dy polyhedra share edges and faces with one another and form chains; the Zn polyhedra share corners with one another and form chains; the Bi polyhedra share corners and edges with one another and form chains. All the bonds between cations and anions together form sheets.

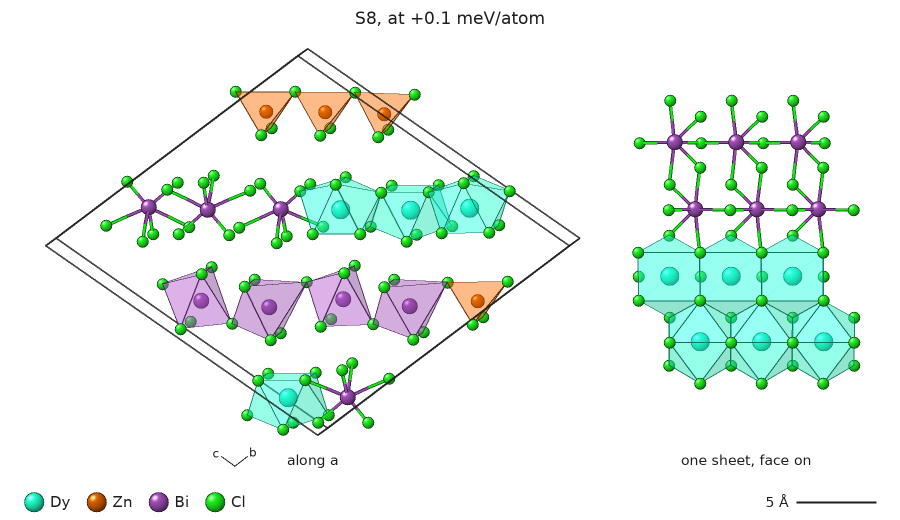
S8, at +0.1 meV/atom, seen along a (left) and as one sheet, face on (right), with its conventional cell outlined. Polyhedra are drawn round Dy, Zn and Bi where four to nine neighbours enclose it.

S9, with 60 atoms in the cell that was calculated:
P1; a 3.881, b 20.378, c 20.843, α 108.5, β 90.1, γ 90.2
Dy 0.135 0.011 0.149
Dy 0.633 0.896 0.281
Dy 0.137 0.759 0.392
Dy 0.142 0.261 0.900
Zn 0.147 0.864 0.803
Zn 0.166 0.974 0.686
Zn 0.145 0.637 0.032
Zn 0.140 0.751 0.916
Bi 0.219 0.113 0.562
Bi 0.572 0.239 0.415
Bi 0.725 0.645 0.528
Bi 0.056 0.508 0.644
Bi 0.721 0.392 0.781
Bi 0.185 0.389 0.295
Bi 0.572 0.510 0.149
Bi 0.716 0.149 0.036
Cl 0.132 0.795 0.271
Cl 0.143 0.361 0.407
Cl 0.617 0.125 0.444
Cl 0.626 0.428 0.565
Cl 0.131 0.887 0.182
Cl 0.645 0.113 0.161
Cl 0.135 0.972 0.356
Cl 0.654 0.203 0.628
Cl 0.120 0.173 0.327
Cl 0.634 0.019 0.249
Cl 0.129 0.269 0.513
Cl 0.141 0.539 0.517
Cl 0.160 0.084 0.678
Cl 0.645 0.811 0.753
Cl 0.634 0.685 0.316
Cl 0.142 0.635 0.422
Cl 0.636 0.861 0.400
Cl 0.159 0.728 0.604
Cl 0.159 0.975 0.797
Cl 0.648 0.014 0.529
Cl 0.648 0.771 0.491
Cl 0.663 0.918 0.639
Cl 0.144 0.287 0.775
Cl 0.144 0.862 0.912
Cl 0.643 0.584 0.980
Cl 0.631 0.934 0.075
Cl 0.136 0.379 0.676
Cl 0.651 0.616 0.654
Cl 0.157 0.473 0.858
Cl 0.147 0.630 0.137
Cl 0.638 0.698 0.864
Cl 0.645 0.520 0.749
Cl 0.143 0.748 0.025
Cl 0.139 0.041 0.027
Cl 0.128 0.535 0.247
Cl 0.634 0.288 0.267
Cl 0.637 0.183 0.827
Cl 0.143 0.137 0.932
Cl 0.650 0.362 0.908
Cl 0.151 0.229 0.114
Cl 0.643 0.478 0.359
Cl 0.125 0.449 0.057
Cl 0.649 0.273 0.000
Cl 0.616 0.394 0.172
Dy has 8 Cl at 2.65–2.84 Å; Zn has 4 Cl at 2.25–2.32 Å; Bi has 5 or 6 Cl at 2.53–3.05 Å (uncounted ones from 3.05).
Volume 26.04 Å³/atom. Energy +0.1 meV/atom.
By those neighbours, the Dy polyhedra share edges and faces with one another and form chains; the Zn polyhedra share corners with one another and form chains; the Bi polyhedra share corners and edges with one another and form chains. All the bonds between cations and anions together form chains and sheets.

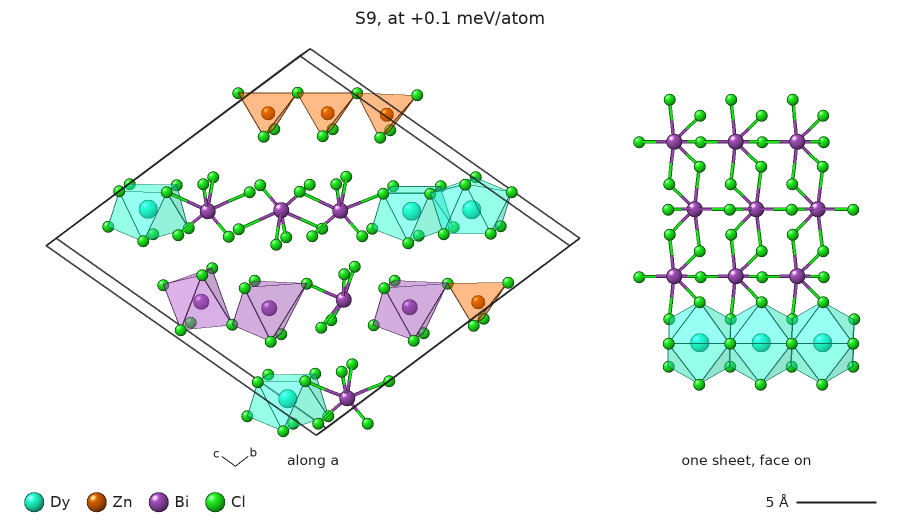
S9, at +0.1 meV/atom, seen along a (left) and as one sheet, face on (right), with its conventional cell outlined. Polyhedra are drawn round Dy, Zn and Bi where four to nine neighbours enclose it.

S10, with 60 atoms in the cell that was calculated:
P1; a 3.880, b 20.418, c 20.753, α 108.6, β 90.1, γ 90.2
Dy 0.628 0.892 0.286
Dy 0.134 0.755 0.396
Dy 0.633 0.389 0.784
Dy 0.629 0.145 0.040
Zn 0.147 0.862 0.806
Zn 0.165 0.972 0.689
Zn 0.149 0.633 0.033
Zn 0.146 0.747 0.917
Bi 0.220 0.111 0.562
Bi 0.561 0.237 0.417
Bi 0.052 0.007 0.151
Bi 0.716 0.641 0.532
Bi 0.052 0.504 0.648
Bi 0.185 0.385 0.297
Bi 0.566 0.507 0.152
Bi 0.054 0.258 0.903
Cl 0.129 0.790 0.275
Cl 0.139 0.358 0.411
Cl 0.612 0.123 0.446
Cl 0.620 0.423 0.570
Cl 0.119 0.881 0.186
Cl 0.626 0.114 0.162
Cl 0.131 0.967 0.362
Cl 0.650 0.200 0.630
Cl 0.114 0.170 0.329
Cl 0.624 0.016 0.257
Cl 0.124 0.265 0.517
Cl 0.134 0.534 0.522
Cl 0.157 0.082 0.680
Cl 0.646 0.809 0.755
Cl 0.630 0.680 0.320
Cl 0.138 0.631 0.426
Cl 0.632 0.856 0.406
Cl 0.152 0.722 0.609
Cl 0.159 0.973 0.800
Cl 0.645 0.012 0.531
Cl 0.643 0.766 0.496
Cl 0.662 0.916 0.642
Cl 0.126 0.288 0.777
Cl 0.146 0.859 0.915
Cl 0.647 0.581 0.982
Cl 0.616 0.927 0.073
Cl 0.124 0.377 0.684
Cl 0.643 0.612 0.659
Cl 0.138 0.466 0.857
Cl 0.148 0.627 0.140
Cl 0.644 0.694 0.865
Cl 0.630 0.514 0.752
Cl 0.149 0.744 0.027
Cl 0.120 0.042 0.028
Cl 0.123 0.532 0.250
Cl 0.631 0.285 0.270
Cl 0.621 0.177 0.826
Cl 0.123 0.133 0.940
Cl 0.630 0.364 0.910
Cl 0.133 0.221 0.114
Cl 0.639 0.474 0.363
Cl 0.120 0.445 0.060
Cl 0.629 0.270 0.008
Cl 0.612 0.391 0.176
Dy has 8 Cl at 2.64–2.83 Å; Zn has 4 Cl at 2.26–2.31 Å; Bi has 6 Cl at 2.54–3.05 Å (uncounted ones from 3.07).
Volume 25.97 Å³/atom. Energy +0.1 meV/atom.
By those neighbours, the Dy polyhedra share edges and faces with one another and form chains; the Zn polyhedra share corners with one another and form chains; the Bi polyhedra share corners and edges with one another and form chains. All the bonds between cations and anions together form sheets.

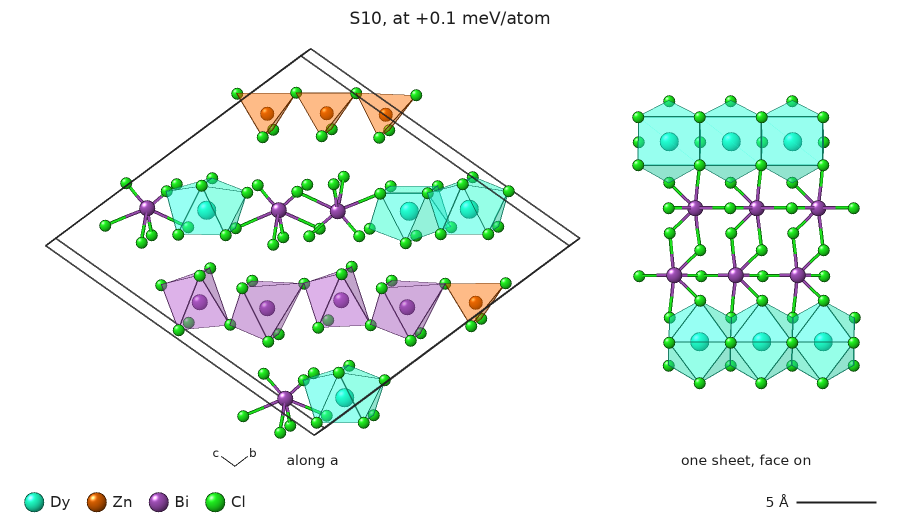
S10, at +0.1 meV/atom, seen along a (left) and as one sheet, face on (right), with its conventional cell outlined. Polyhedra are drawn round Dy, Zn and Bi where four to nine neighbours enclose it.

S11, with 60 atoms in the cell that was calculated:
P1; a 3.876, b 20.423, c 20.783, α 71.5, β 89.9, γ 89.8
Dy 0.376 0.893 0.711
Dy 0.871 0.756 0.601
Dy 0.874 0.505 0.352
Dy 0.876 0.261 0.096
Zn 0.860 0.864 0.193
Zn 0.842 0.973 0.309
Zn 0.874 0.637 0.964
Zn 0.865 0.749 0.081
Bi 0.791 0.112 0.435
Bi 0.439 0.238 0.581
Bi 0.958 0.008 0.847
Bi 0.293 0.641 0.466
Bi 0.453 0.391 0.215
Bi 0.836 0.387 0.700
Bi 0.321 0.509 0.847
Bi 0.297 0.148 0.959
Cl 0.874 0.791 0.721
Cl 0.871 0.360 0.588
Cl 0.394 0.124 0.553
Cl 0.374 0.429 0.426
Cl 0.885 0.881 0.811
Cl 0.374 0.115 0.834
Cl 0.875 0.968 0.635
Cl 0.359 0.202 0.368
Cl 0.889 0.172 0.669
Cl 0.382 0.017 0.741
Cl 0.885 0.267 0.482
Cl 0.865 0.535 0.475
Cl 0.852 0.083 0.318
Cl 0.361 0.810 0.243
Cl 0.373 0.681 0.677
Cl 0.866 0.631 0.571
Cl 0.373 0.857 0.591
Cl 0.857 0.722 0.388
Cl 0.850 0.975 0.198
Cl 0.361 0.013 0.467
Cl 0.363 0.767 0.501
Cl 0.343 0.917 0.356
Cl 0.884 0.286 0.222
Cl 0.863 0.861 0.083
Cl 0.374 0.584 0.016
Cl 0.390 0.927 0.924
Cl 0.882 0.380 0.320
Cl 0.362 0.607 0.341
Cl 0.889 0.472 0.139
Cl 0.877 0.629 0.858
Cl 0.365 0.696 0.133
Cl 0.383 0.517 0.252
Cl 0.868 0.747 0.971
Cl 0.882 0.040 0.971
Cl 0.866 0.534 0.749
Cl 0.374 0.287 0.729
Cl 0.376 0.183 0.169
Cl 0.870 0.137 0.064
Cl 0.385 0.361 0.089
Cl 0.862 0.229 0.882
Cl 0.368 0.477 0.636
Cl 0.869 0.448 0.939
Cl 0.367 0.273 0.996
Cl 0.363 0.393 0.824
Dy has 8 Cl at 2.64–2.84 Å; Zn has 4 Cl at 2.25–2.32 Å; Bi has 5 or 6 Cl at 2.54–3.07 Å (uncounted ones from 3.05).
Volume 26.00 Å³/atom. Energy +0.1 meV/atom.
By those neighbours, the Dy polyhedra share edges and faces with one another and form chains; the Zn polyhedra share corners with one another and form chains; the Bi polyhedra share corners and edges with one another and form chains. All the bonds between cations and anions together form chains and sheets.

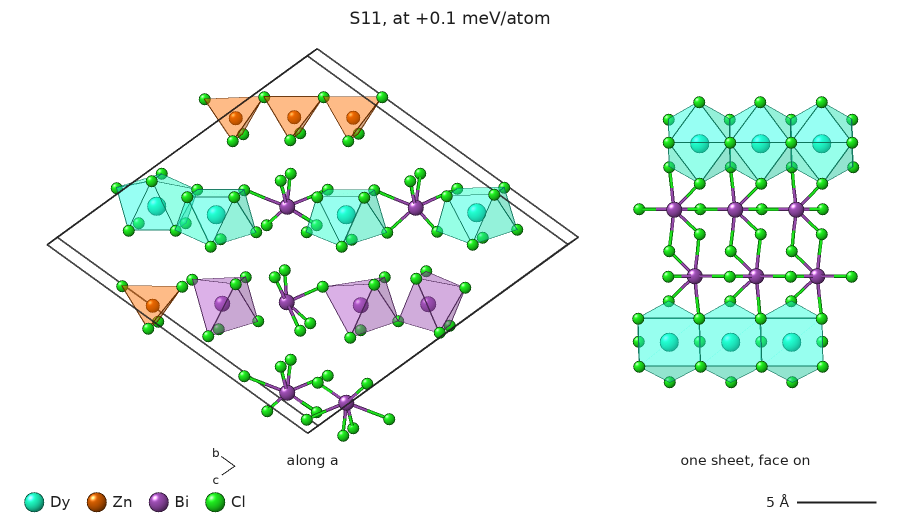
S11, at +0.1 meV/atom, seen along a (left) and as one sheet, face on (right), with its conventional cell outlined. Polyhedra are drawn round Dy, Zn and Bi where four to nine neighbours enclose it.

S12, with 60 atoms in the cell that was calculated:
P1; a 3.880, b 20.338, c 20.856, α 71.4, β 89.9, γ 89.9
Dy 0.371 0.890 0.714
Dy 0.869 0.754 0.603
Dy 0.370 0.641 0.469
Dy 0.373 0.392 0.218
Zn 0.854 0.860 0.195
Zn 0.837 0.970 0.311
Zn 0.876 0.632 0.966
Zn 0.866 0.745 0.082
Bi 0.785 0.110 0.437
Bi 0.436 0.236 0.582
Bi 0.954 0.005 0.850
Bi 0.952 0.505 0.354
Bi 0.824 0.385 0.702
Bi 0.311 0.506 0.848
Bi 0.954 0.261 0.098
Bi 0.287 0.146 0.961
Cl 0.869 0.788 0.723
Cl 0.864 0.358 0.590
Cl 0.389 0.122 0.554
Cl 0.384 0.425 0.433
Cl 0.879 0.878 0.813
Cl 0.368 0.113 0.836
Cl 0.870 0.966 0.638
Cl 0.353 0.200 0.370
Cl 0.884 0.169 0.670
Cl 0.376 0.014 0.744
Cl 0.879 0.266 0.484
Cl 0.876 0.540 0.479
Cl 0.845 0.081 0.320
Cl 0.354 0.807 0.245
Cl 0.369 0.678 0.677
Cl 0.869 0.631 0.569
Cl 0.369 0.855 0.593
Cl 0.867 0.719 0.396
Cl 0.844 0.972 0.200
Cl 0.354 0.010 0.469
Cl 0.368 0.764 0.504
Cl 0.338 0.914 0.358
Cl 0.878 0.291 0.225
Cl 0.861 0.857 0.086
Cl 0.376 0.579 0.017
Cl 0.384 0.923 0.926
Cl 0.881 0.379 0.319
Cl 0.374 0.613 0.345
Cl 0.870 0.470 0.146
Cl 0.878 0.626 0.860
Cl 0.366 0.693 0.134
Cl 0.378 0.517 0.250
Cl 0.870 0.743 0.974
Cl 0.876 0.037 0.973
Cl 0.861 0.532 0.751
Cl 0.368 0.285 0.730
Cl 0.381 0.180 0.176
Cl 0.871 0.134 0.066
Cl 0.376 0.367 0.093
Cl 0.856 0.226 0.883
Cl 0.362 0.475 0.638
Cl 0.863 0.444 0.940
Cl 0.367 0.275 0.993
Cl 0.358 0.390 0.824
Dy has 8 Cl at 2.64–2.83 Å; Zn has 4 Cl at 2.26–2.31 Å; Bi has 5 or 6 Cl at 2.53–3.05 Å (uncounted ones from 3.06).
Volume 26.00 Å³/atom. Energy +0.1 meV/atom.
By those neighbours, the Dy polyhedra share edges and faces with one another and form chains; the Zn polyhedra share corners with one another and form chains; the Bi polyhedra share corners and edges with one another and form chains. All the bonds between cations and anions together form chains and sheets.

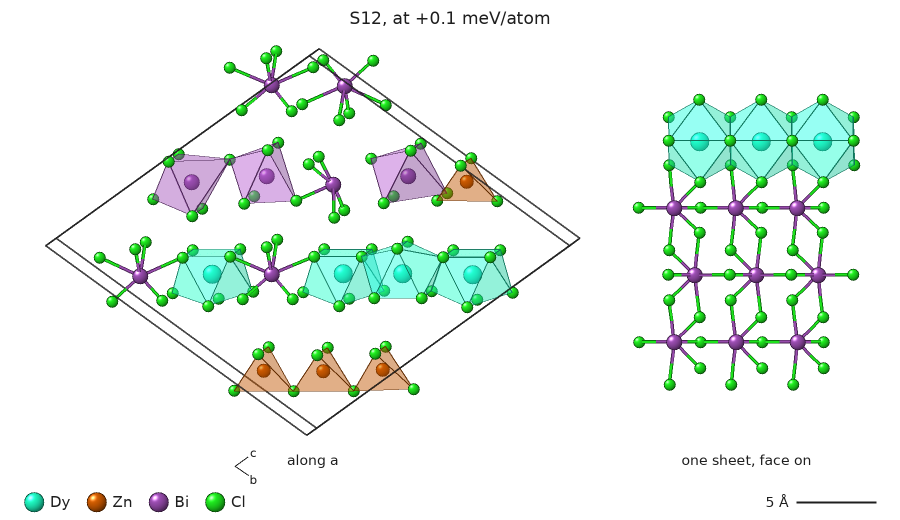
S12, at +0.1 meV/atom, seen along a (left) and as one sheet, face on (right), with its conventional cell outlined. Polyhedra are drawn round Dy, Zn and Bi where four to nine neighbours enclose it.

S69, with 30 atoms in the cell that was calculated:
P1; a 3.879, b 11.987, c 16.751, α 86.8, β 89.7, γ 89.9
Dy 0.559 0.820 0.456
Dy 0.061 0.856 0.701
Zn 0.574 0.345 0.733
Zn 0.595 0.329 0.507
Bi 0.973 0.848 0.205
Bi 0.646 0.349 0.242
Bi 0.973 0.342 0.970
Bi 0.643 0.843 0.952
Cl 0.060 0.934 0.541
Cl 0.075 0.215 0.311
Cl 0.570 0.453 0.840
Cl 0.559 0.007 0.690
Cl 0.050 0.933 0.363
Cl 0.558 0.736 0.113
Cl 0.062 0.669 0.464
Cl 0.074 0.241 0.745
Cl 0.584 0.444 0.612
Cl 0.555 0.729 0.305
Cl 0.094 0.226 0.519
Cl 0.056 0.955 0.044
Cl 0.540 0.187 0.944
Cl 0.583 0.433 0.387
Cl 0.543 0.008 0.203
Cl 0.062 0.958 0.850
Cl 0.560 0.739 0.617
Cl 0.071 0.683 0.955
Cl 0.027 0.245 0.113
Cl 0.538 0.464 0.043
Cl 0.567 0.749 0.796
Cl 0.075 0.508 0.218
Dy has 8 Cl at 2.65–2.84 Å; Zn has 4 Cl at 2.27–2.31 Å; Bi has 6 Cl at 2.53–2.95 Å.
Volume 25.92 Å³/atom. Energy +1.0 meV/atom.
By those neighbours, the Dy polyhedra share edges and faces with one another and form chains; the Zn polyhedra share corners with one another and form chains; the Bi polyhedra share corners and edges with one another and form chains. All the bonds between cations and anions together form sheets.

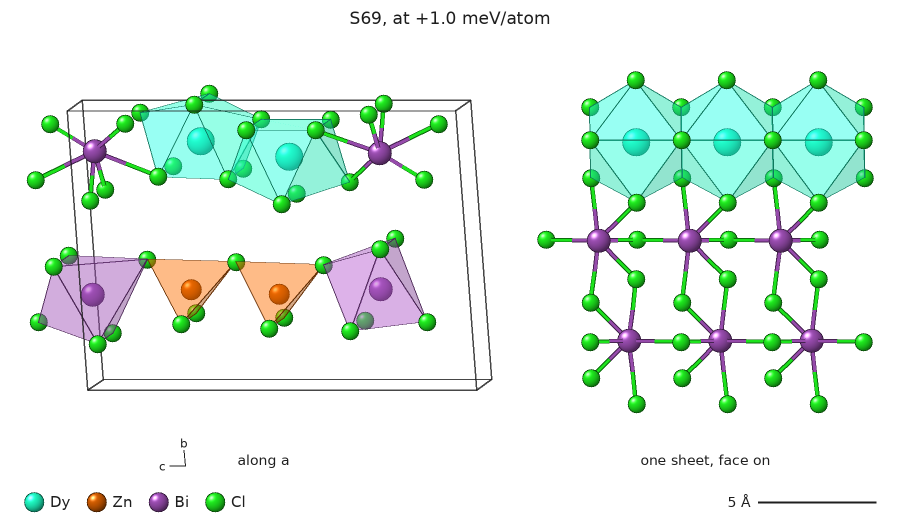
S69, at +1.0 meV/atom, seen along a (left) and as one sheet, face on (right), with its conventional cell outlined. Polyhedra are drawn round Dy, Zn and Bi where four to nine neighbours enclose it.

S121, with 45 atoms in the cell that was calculated:
P1; a 6.297, b 11.209, c 17.719, α 73.8, β 85.3, γ 77.9
Dy 0.528 0.489 0.970
Dy 0.981 0.893 0.197
Dy 0.843 0.161 0.971
Zn 0.807 0.356 0.448
Zn 0.062 0.651 0.413
Zn 0.528 0.660 0.508
Bi 0.190 0.855 0.943
Bi 0.054 0.089 0.659
Bi 0.622 0.170 0.268
Bi 0.375 0.729 0.726
Bi 0.746 0.392 0.721
Bi 0.295 0.546 0.193
Cl 0.198 0.322 0.231
Cl 0.936 0.873 0.690
Cl 0.460 0.087 0.396
Cl 0.606 0.717 0.962
Cl 0.351 0.938 0.802
Cl 0.659 0.378 0.331
Cl 0.833 0.009 0.872
Cl 0.403 0.995 0.601
Cl 0.892 0.143 0.519
Cl 0.659 0.461 0.123
Cl 0.156 0.567 0.056
Cl 0.707 0.744 0.396
Cl 0.263 0.540 0.702
Cl 0.551 0.981 0.220
Cl 0.942 0.384 0.965
Cl 0.712 0.598 0.808
Cl 0.003 0.127 0.119
Cl 0.191 0.643 0.870
Cl 0.692 0.684 0.610
Cl 0.167 0.735 0.505
Cl 0.987 0.008 0.314
Cl 0.495 0.252 0.051
Cl 0.874 0.666 0.215
Cl 0.605 0.207 0.702
Cl 0.111 0.443 0.416
Cl 0.280 0.056 0.962
Cl 0.048 0.261 0.810
Cl 0.326 0.800 0.117
Cl 0.528 0.328 0.870
Cl 0.051 0.357 0.614
Cl 0.550 0.447 0.524
Cl 0.271 0.725 0.306
Cl 0.813 0.922 0.055
Dy has 7 or 8 Cl at 2.63–3.05 Å; Zn has 4 Cl at 2.25–2.34 Å; Bi has 4 to 6 Cl at 2.42–3.01 Å (uncounted ones from 2.91).
Volume 26.09 Å³/atom. Energy +2.7 meV/atom.
By those neighbours, the Dy polyhedra share edges and faces with one another and form isolated groups; the Zn polyhedra share corners with one another and form chains; the Bi polyhedra share corners and edges with one another and form isolated groups. All the bonds between cations and anions together form a three-dimensional network.

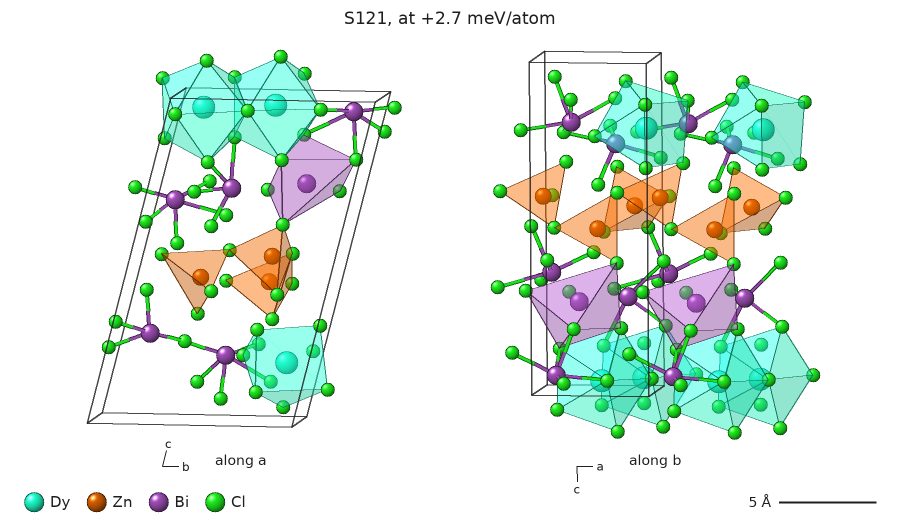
S121, at +2.7 meV/atom, seen along a (left) and along b (right), with its conventional cell outlined. Polyhedra are drawn round Dy, Zn and Bi where four to nine neighbours enclose it.

S334, with 60 atoms in the cell that was calculated:
P1; a 8.606, b 13.778, c 14.336, α 89.5, β 73.0, γ 89.6
Dy 0.506 0.563 0.889
Dy 0.982 0.494 0.937
Dy 0.476 0.576 0.397
Dy 0.522 0.074 0.599
Zn 0.617 0.645 0.144
Zn 0.408 0.150 0.850
Zn 0.605 0.637 0.643
Zn 0.389 0.142 0.354
Bi 0.524 0.065 0.101
Bi 0.134 0.321 0.157
Bi 0.871 0.817 0.838
Bi 0.044 0.999 0.066
Bi 0.964 0.509 0.415
Bi 0.208 0.364 0.606
Bi 0.792 0.863 0.397
Bi 0.034 0.009 0.585
Cl 0.586 0.180 0.935
Cl 0.434 0.002 0.777
Cl 0.563 0.499 0.223
Cl 0.469 0.682 0.039
Cl 0.561 0.734 0.778
Cl 0.661 0.440 0.975
Cl 0.336 0.932 0.025
Cl 0.421 0.244 0.222
Cl 0.846 0.992 0.792
Cl 0.710 0.917 0.040
Cl 0.278 0.421 0.960
Cl 0.165 0.492 0.204
Cl 0.129 0.094 0.193
Cl 0.104 0.856 0.900
Cl 0.897 0.371 0.094
Cl 0.846 0.597 0.819
Cl 0.217 0.620 0.862
Cl 0.150 0.164 0.952
Cl 0.884 0.646 0.058
Cl 0.782 0.135 0.131
Cl 0.054 0.360 0.799
Cl 0.938 0.860 0.202
Cl 0.497 0.210 0.465
Cl 0.461 0.994 0.282
Cl 0.550 0.488 0.715
Cl 0.501 0.709 0.530
Cl 0.539 0.743 0.279
Cl 0.636 0.450 0.477
Cl 0.364 0.950 0.521
Cl 0.462 0.244 0.711
Cl 0.761 0.042 0.394
Cl 0.710 0.904 0.590
Cl 0.289 0.407 0.411
Cl 0.236 0.543 0.607
Cl 0.176 0.128 0.668
Cl 0.071 0.875 0.410
Cl 0.930 0.373 0.590
Cl 0.824 0.628 0.328
Cl 0.196 0.641 0.377
Cl 0.119 0.133 0.436
Cl 0.877 0.632 0.561
Cl 0.801 0.140 0.620
Cl 0.937 0.304 0.322
Cl 0.060 0.799 0.671
Dy has 7 or 8 Cl at 2.62–3.14 Å; Zn has 4 Cl at 2.26–2.30 Å; Bi has 3 to 6 Cl at 2.47–3.05 Å (uncounted ones from 3.04).
Volume 27.09 Å³/atom. Energy +5.6 meV/atom.
By those neighbours, the Dy polyhedra share edges with one another and form isolated groups and chains; no two Zn share an anion; the Bi polyhedra share corners with one another and form isolated groups and chains. All the bonds between cations and anions together form sheets.

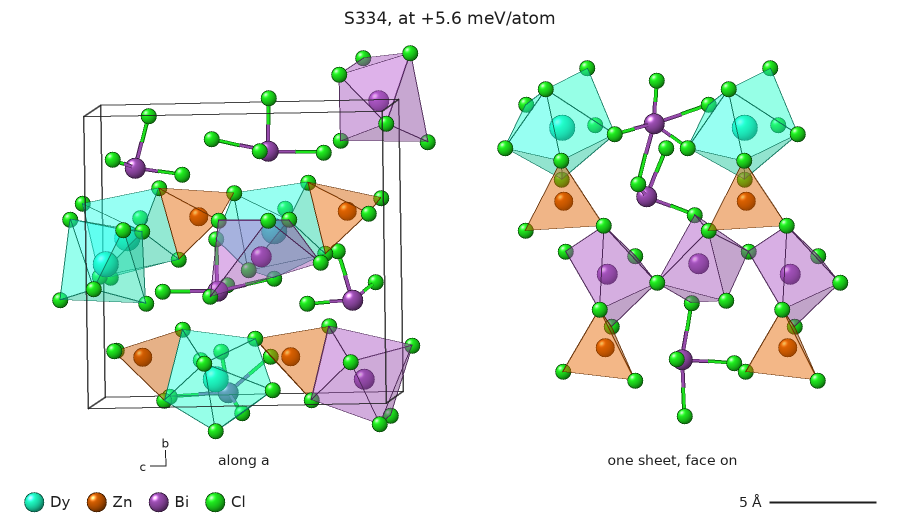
S334, at +5.6 meV/atom, seen along a (left) and as one sheet, face on (right), with its conventional cell outlined. Polyhedra are drawn round Dy, Zn and Bi where four to nine neighbours enclose it.

S735, with 30 atoms in the cell that was calculated:
P1; a 3.952, b 12.217, c 17.454, α 96.9, β 90.1, γ 98.7
Dy 0.997 0.271 0.431
Dy 0.021 0.317 0.932
Zn 0.039 0.361 0.183
Zn 0.074 0.417 0.667
Bi 0.861 0.862 0.108
Bi 0.220 0.810 0.351
Bi 0.854 0.842 0.607
Bi 0.224 0.826 0.857
Cl 0.830 0.923 0.480
Cl 0.985 0.245 0.069
Cl 0.565 0.417 0.441
Cl 0.380 0.013 0.146
Cl 0.836 0.939 0.293
Cl 0.244 0.734 0.027
Cl 0.700 0.660 0.362
Cl 0.429 0.126 0.421
Cl 0.585 0.461 0.192
Cl 0.225 0.724 0.211
Cl 0.984 0.246 0.278
Cl 0.853 0.953 0.984
Cl 0.995 0.258 0.582
Cl 0.585 0.455 0.978
Cl 0.366 0.996 0.638
Cl 0.842 0.950 0.795
Cl 0.224 0.708 0.531
Cl 0.708 0.674 0.866
Cl 0.455 0.177 0.890
Cl 0.617 0.508 0.648
Cl 0.236 0.732 0.719
Cl 0.059 0.388 0.795
Dy has 6 Cl at 2.63–2.67 Å; Zn has 4 Cl at 2.28–2.31 Å; Bi has 5 or 6 Cl at 2.54–3.05 Å (uncounted ones from 3.10).
Volume 27.55 Å³/atom. Energy +8.0 meV/atom.
By those neighbours, the Dy polyhedra share edges with one another and form chains; the Zn polyhedra share corners with one another and form chains; the Bi polyhedra share corners and edges with one another and form chains. All the bonds between cations and anions together form chains and sheets.

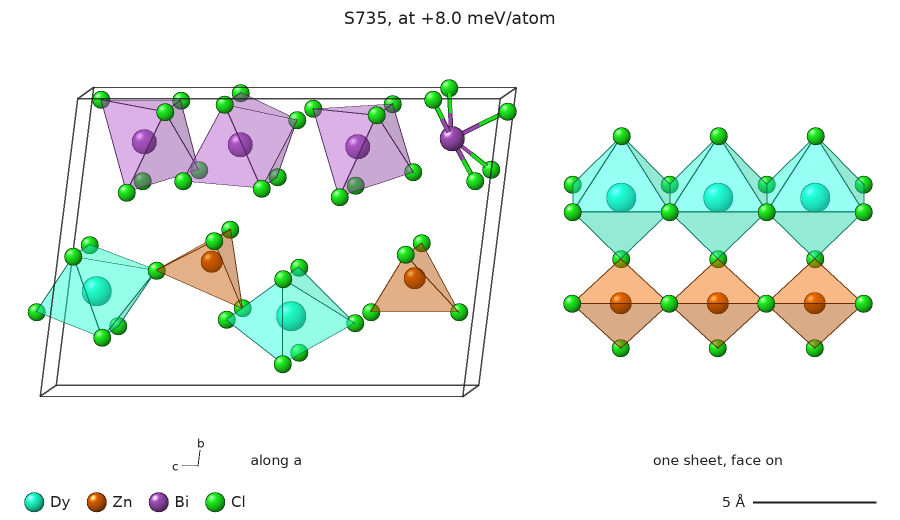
S735, at +8.0 meV/atom, seen along a (left) and as one sheet, face on (right), with its conventional cell outlined. Polyhedra are drawn round Dy, Zn and Bi where four to nine neighbours enclose it.

S774, with 15 atoms in the cell that was calculated:
P1; a 3.952, b 8.813, c 12.172, α 97.4, β 98.6, γ 90.1
Dy 0.005 0.864 0.291
Zn 0.054 0.357 0.387
Bi 0.862 0.209 0.855
Bi 0.224 0.701 0.822
Cl 0.844 0.962 0.941
Cl 0.988 0.151 0.250
Cl 0.573 0.915 0.437
Cl 0.376 0.282 0.008
Cl 0.840 0.586 0.949
Cl 0.238 0.054 0.723
Cl 0.709 0.724 0.670
Cl 0.439 0.819 0.146
Cl 0.599 0.355 0.485
Cl 0.233 0.425 0.731
Cl 0.006 0.564 0.290
Dy has 6 Cl at 2.63–2.65 Å; Zn has 4 Cl at 2.28–2.30 Å; Bi has 5 Cl at 2.54–2.96 Å.
Volume 27.71 Å³/atom. Energy +8.3 meV/atom.
By those neighbours, the Dy polyhedra share edges with one another and form chains; the Zn polyhedra share corners with one another and form chains; the Bi polyhedra share edges with one another and form chains. All the bonds between cations and anions together form chains and sheets.

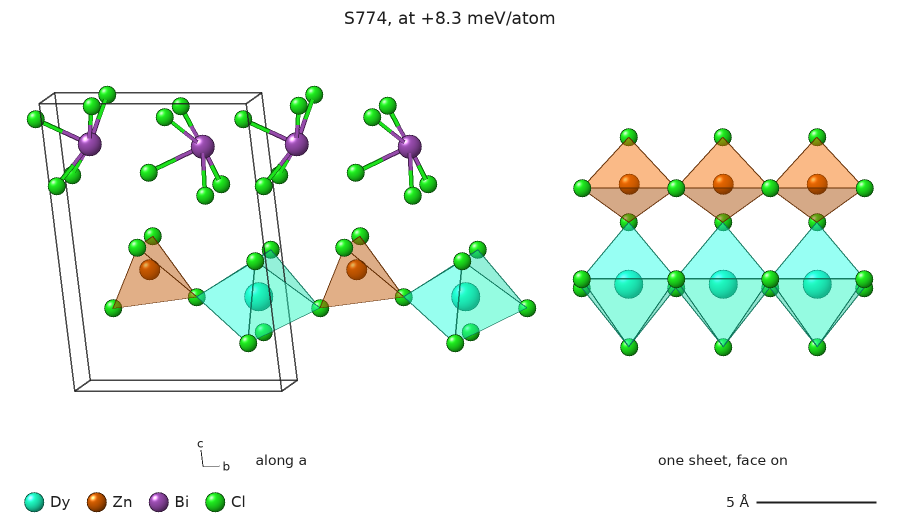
S774, at +8.3 meV/atom, seen along a (left) and as one sheet, face on (right), with its conventional cell outlined. Polyhedra are drawn round Dy and Zn.

S872, with 60 atoms in the cell that was calculated:
P1; a 7.904, b 8.821, c 24.089, α 97.9, β 90.2, γ 90.1
Dy 0.320 0.856 0.644
Dy 0.053 0.851 0.144
Dy 0.819 0.856 0.644
Dy 0.553 0.852 0.144
Zn 0.317 0.351 0.692
Zn 0.055 0.345 0.192
Zn 0.817 0.351 0.691
Zn 0.555 0.346 0.192
Bi 0.009 0.209 0.924
Bi 0.346 0.789 0.911
Bi 0.820 0.189 0.422
Bi 0.039 0.688 0.410
Bi 0.509 0.290 0.926
Bi 0.847 0.700 0.913
Bi 0.320 0.210 0.433
Bi 0.541 0.691 0.408
Cl 0.050 0.958 0.970
Cl 0.818 0.144 0.624
Cl 0.070 0.907 0.717
Cl 0.078 0.276 0.503
Cl 0.060 0.581 0.972
Cl 0.307 0.032 0.862
Cl 0.053 0.712 0.834
Cl 0.069 0.812 0.572
Cl 0.067 0.350 0.741
Cl 0.299 0.403 0.864
Cl 0.318 0.556 0.643
Cl 0.817 0.956 0.471
Cl 0.555 0.139 0.123
Cl 0.805 0.903 0.217
Cl 0.802 0.276 0.003
Cl 0.817 0.578 0.473
Cl 0.053 0.045 0.360
Cl 0.812 0.711 0.334
Cl 0.802 0.805 0.071
Cl 0.805 0.344 0.241
Cl 0.062 0.415 0.364
Cl 0.055 0.552 0.143
Cl 0.561 0.952 0.970
Cl 0.318 0.143 0.625
Cl 0.571 0.908 0.717
Cl 0.558 0.277 0.504
Cl 0.549 0.573 0.972
Cl 0.803 0.048 0.860
Cl 0.556 0.712 0.834
Cl 0.568 0.811 0.571
Cl 0.568 0.351 0.741
Cl 0.807 0.418 0.865
Cl 0.818 0.556 0.643
Cl 0.316 0.953 0.468
Cl 0.054 0.138 0.123
Cl 0.304 0.905 0.217
Cl 0.300 0.278 0.004
Cl 0.314 0.578 0.472
Cl 0.578 0.046 0.360
Cl 0.316 0.717 0.334
Cl 0.303 0.806 0.071
Cl 0.305 0.345 0.241
Cl 0.560 0.415 0.364
Cl 0.554 0.552 0.144
Dy has 6 Cl at 2.63–2.65 Å; Zn has 4 Cl at 2.28–2.31 Å; Bi has 4 or 5 Cl at 2.51–3.01 Å (uncounted ones from 3.02).
Volume 27.73 Å³/atom. Energy +8.7 meV/atom.
By those neighbours, the Dy polyhedra share edges with one another and form chains; the Zn polyhedra share corners with one another and form chains; the Bi polyhedra share corners and edges with one another and form chains and sheets. All the bonds between cations and anions together form chains and sheets.

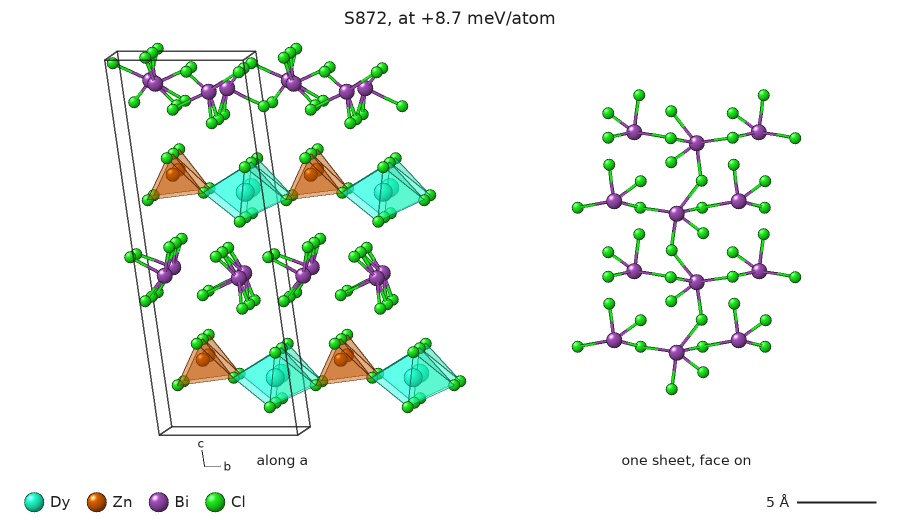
S872, at +8.7 meV/atom, seen along a (left) and as one sheet, face on (right), with its conventional cell outlined. Polyhedra are drawn round Dy and Zn.

The lowest state's formation energy from the elements is -1.385 eV per atom. It lies at +23.9 meV/atom against the lowest mixture of the competing phases that were tried. At 0 K in this potential, DyZnBi2Cl11 is unstable against decomposition into ZnCl2, DyCl3 and BiCl3. In this potential, at 100, 200, 300, 450 and 600 K DyZnBi2Cl11 is unstable, and would split into BiCl3, DyCl3 and ZnCl2; at 750 and 900 K it is unstable, and would split into DyCl3, ZnCl2 and BiCl3 gas.
